# The orderings of K5Mn5Se3Br9 on framework F3

The nominal charges in K5Mn5Se3Br9 are K +1, Mn +2, Se -2 and Br -1. This lists ways in which its elements can be arranged on one framework, each relaxed, atoms and cell together. These energies come from a learned interatomic potential, not from DFT, and are for static structures at zero pressure.

Framework F3 was taken from state S3. In its cell of 44 atoms, Se and Br share sites, which gives 134596 arrangements. With the shared sites taken as alike it has space group P-1, and 2 symmetry operations map the cell on itself. 780 distinct ones were relaxed. A lattice cluster expansion proposed most of them, by importance sampling, but every energy is the potential's own. In 49 the atoms left the framework as they relaxed.

The mean cell, in Å and degrees: a 8.083, b 12.673, c 13.916, α 73.5, β 73.0, γ 80.8
Its other atoms, in fractional coordinates:
K 0.345 0.012 0.296
K 0.888 0.598 0.420
K 0.792 0.374 0.725
K 0.045 0.979 0.917
K 0.997 0.346 0.323
K 0.855 0.990 0.285
K 0.455 0.763 0.191
K 0.294 0.384 0.712
K 0.548 0.990 0.902
K 0.487 0.367 0.335
Mn 0.666 0.682 0.816
Mn 0.168 0.139 0.587
Mn 0.007 0.829 0.565
Mn 0.173 0.214 0.040
Mn 0.338 0.512 0.059
Mn 0.169 0.685 0.814
Mn 0.674 0.138 0.586
Mn 0.504 0.836 0.563
Mn 0.673 0.218 0.041
Mn 0.839 0.521 0.055
The shared sites:
1 0.990 0.094 0.456
2 0.206 0.002 0.098
3 0.861 0.111 0.722
4 0.238 0.560 0.222
5 0.988 0.608 0.703
6 0.348 0.264 0.169
7 0.699 0.880 0.655
8 0.751 0.562 0.222
9 0.107 0.797 0.395
10 0.985 0.248 0.905
11 0.138 0.352 0.527
12 0.644 0.488 0.963
13 0.493 0.098 0.454
14 0.688 0.004 0.097
15 0.359 0.115 0.719
16 0.845 0.760 0.914
17 0.496 0.608 0.704
18 0.842 0.259 0.172
19 0.196 0.878 0.659
20 0.353 0.761 0.915
21 0.590 0.796 0.397
22 0.478 0.254 0.904
23 0.654 0.352 0.527
24 0.144 0.492 0.958

Each line gives the elements on the shared sites in that order, the space group before relaxing if it isn't P1, the number of arrangements that symmetry makes the same as this one, the relaxed volume in Å³/atom, and the energy in meV per atom above the lowest state of K5Mn5Se3Br9 that the search found. These are the 100 lowest of the 780, in no order.

Br Br Br Br Br Se Br Br Br Br Br Se Se Br Br Br Se Br Se Br Br Br Br Se, ×2, 28.62, +13.9
Se Br Br Br Br Br Se Br Br Br Br Se Br Br Br Br Br Se Se Se Br Br Br Br, ×2, 28.66, +11.1
Br Br Br Br Se Br Se Br Br Br Br Se Br Br Br Br Br Br Se Br Br Se Br Se, ×2, 28.76, +15.6
Br Br Br Br Se Br Se Br Br Br Br Br Br Br Br Se Se Br Se Br Br Br Br Se, ×2, 28.72, +10.5
Br Br Br Br Se Br Br Br Br Br Br Se Br Br Br Br Se Br Se Se Br Br Br Se, ×2, 28.70, +8.7
Br Br Br Br Br Se Se Br Br Br Br Se Br Br Br Se Se Br Se Br Br Br Br Br, ×2, 28.67, +10.2
Br Br Br Br Se Br Se Br Br Br Br Se Br Br Br Br Se Se Se Br Br Br Br Br, ×2, 28.67, +11.2
Br Br Br Br Se Se Se Br Br Br Br Br Br Br Br Se Br Br Se Br Br Br Br Se, ×2, 28.59, +8.0
Br Br Br Br Br Br Se Br Br Br Br Se Se Br Br Br Br Se Se Se Br Br Br Br, ×2, 28.71, +10.1
Br Br Br Br Se Br Se Br Br Br Br Se Br Br Br Se Se Br Br Br Br Br Br Se, ×2, 28.74, +9.5
Se Br Br Br Br Se Br Br Br Br Br Se Br Br Br Br Se Br Se Br Br Br Br Se, ×2, 28.66, +8.2
Br Br Br Br Br Br Se Br Br Se Br Se Br Br Br Br Se Br Se Br Br Br Br Se, ×2, 28.77, +14.9
Se Br Br Br Br Br Br Br Br Br Br Se Br Br Br Br Se Se Se Se Br Br Br Br, ×2, 28.73, +15.2
Br Br Br Br Br Se Se Br Br Br Br Se Se Br Br Br Br Br Se Br Br Br Br Se, ×2, 28.57, +4.0
Br Br Br Br Br Se Se Br Br Br Br Se Se Br Br Br Se Br Br Br Br Br Br Se, ×2, 28.65, +15.2
Br Br Br Br Br Se Se Br Br Br Br Br Se Br Br Br Se Br Se Br Br Br Br Se, ×2, 28.64, +16.8
Br Br Br Br Se Br Se Br Br Br Br Se Br Br Br Br Br Br Se Se Br Br Br Se, ×1, 28.49, +5.8
Br Br Br Br Br Br Se Br Br Br Br Se Se Br Br Br Se Br Se Br Br Br Br Se, ×2, 28.64, +7.8
Se Br Br Br Br Se Se Br Br Br Br Se Br Br Br Br Br Br Se Br Br Br Br Se, P-1, ×1, 28.54, +4.4
Br Br Br Br Br Se Br Br Br Br Br Se Br Br Br Br Se Se Se Br Br Br Br Se, ×2, 28.80, +16.4
Br Br Br Br Se Br Br Br Br Br Br Se Br Br Br Se Se Br Se Br Br Br Br Se, ×2, 28.70, +8.7
Se Br Br Br Br Se Se Br Br Br Br Se Br Br Br Br Se Br Br Br Br Br Br Se, ×2, 28.70, +9.1
Se Br Br Br Br Br Se Br Br Br Br Se Se Br Br Br Br Br Se Se Br Br Br Br, ×2, 28.87, +17.7
Br Br Br Br Se Br Se Br Br Br Br Se Se Br Br Br Br Se Se Br Br Br Br Br, ×2, 28.68, +12.3
Br Br Br Br Se Br Br Br Br Br Br Se Se Br Br Br Br Br Se Se Br Br Br Se, ×2, 28.62, +9.7
Br Br Br Br Br Se Se Br Br Br Br Se Se Br Br Se Br Br Se Br Br Br Br Br, ×2, 28.67, +11.0
Br Br Br Br Br Br Se Br Br Br Br Se Br Br Se Br Se Br Se Br Br Br Br Se, ×2, 28.79, +15.0
Se Br Br Br Br Se Br Br Br Br Br Se Se Br Br Br Br Br Se Br Br Br Br Se, ×2, 28.72, +12.4
Br Br Br Br Br Br Se Br Br Se Br Se Se Br Br Br Br Br Se Br Br Br Br Se, ×2, 28.75, +17.6
Br Br Br Br Br Se Se Br Br Br Br Se Se Br Br Br Br Se Br Br Br Br Br Se, ×2, 28.77, +17.7
Br Br Br Br Br Br Se Br Br Br Br Se Br Br Br Br Se Se Se Se Br Br Br Br, ×2, 28.66, +9.4
Br Br Br Br Br Br Se Br Br Br Br Se Se Br Br Br Br Se Se Br Br Br Br Se, ×1, 28.54, +4.9
Se Br Br Br Br Br Br Br Br Br Br Se Se Br Br Br Se Br Se Br Br Br Br Se, ×2, 28.69, +15.1
Br Br Br Br Br Se Se Br Br Br Br Se Br Br Se Br Br Br Se Br Br Br Br Se, ×2, 28.73, +17.9
Se Br Br Br Br Br Se Br Br Br Br Br Br Br Br Br Se Se Se Br Br Br Br Se, ×2, 28.63, +11.8
Br Br Br Br Se Br Se Br Br Br Br Se Br Br Br Br Br Se Br Se Br Br Br Se, ×2, 28.81, +13.3
Br Br Br Br Se Br Se Br Br Br Br Br Br Br Br Se Br Se Se Br Br Br Br Se, ×2, 28.60, +13.2
Br Br Br Br Se Se Se Br Br Br Br Se Br Br Br Br Se Br Se Br Br Br Br Br, ×2, 28.69, +10.6
Br Br Br Br Se Br Br Br Br Br Br Se Se Br Br Se Br Br Se Br Br Br Br Se, ×2, 28.59, +8.6
Br Br Br Br Br Se Se Br Br Br Br Se Se Br Br Br Br Br Se Se Br Br Br Br, ×2, 28.66, +14.8
Se Br Br Br Br Br Se Br Br Br Br Se Se Br Br Br Se Br Br Br Br Br Br Se, ×2, 28.72, +15.6
Se Br Br Br Se Br Br Br Br Br Br Se Br Br Br Se Br Br Se Br Br Br Br Se, ×2, 28.57, +11.7
Br Br Br Br Br Se Se Br Br Br Br Se Br Br Br Br Se Br Se Br Br Br Br Se, ×2, 28.55, +1.8
Se Br Br Br Br Br Se Br Br Br Br Se Se Br Br Br Br Br Se Br Br Br Br Se, ×2, 28.65, +7.8
Br Br Br Br Se Br Br Br Br Br Br Se Br Br Br Br Br Se Se Se Br Br Br Se, ×2, 28.74, +12.2
Se Br Br Br Se Se Se Br Br Br Br Br Br Br Br Br Br Br Se Br Br Br Br Se, ×2, 28.56, +17.8
Se Br Br Br Br Br Se Br Br Br Br Se Se Br Br Br Br Br Br Se Br Br Br Se, ×2, 28.65, +11.4
Br Br Br Br Br Se Se Br Br Br Br Se Br Br Br Br Br Br Se Se Br Br Br Se, ×2, 28.61, +7.3
Se Br Br Br Br Br Br Br Br Br Br Br Br Br Br Br Se Se Se Se Br Br Br Se, ×2, 28.66, +16.3
Br Br Br Br Br Se Br Br Br Br Br Se Br Br Br Se Se Br Se Br Br Br Br Se, ×2, 28.73, +12.0
Se Br Br Br Br Br Br Br Br Br Br Se Se Br Br Se Br Br Se Br Br Br Br Se, ×2, 28.63, +10.9
Br Br Br Br Se Br Br Br Br Br Br Se Br Br Br Br Se Se Se Br Br Br Br Se, ×2, 28.71, +9.5
Br Br Br Br Se Br Se Br Br Br Br Se Se Br Br Br Br Br Se Br Br Br Br Se, ×2, 28.59, +2.6
Se Br Br Br Br Br Se Br Br Br Br Br Se Br Br Br Br Br Se Se Br Br Br Se, ×2, 28.79, +16.2
Br Br Br Br Se Br Se Br Br Br Br Se Se Br Br Br Se Br Br Br Br Br Br Se, ×2, 29.08, +11.5
Br Br Br Br Br Br Se Br Br Br Br Br Se Br Br Se Br Se Se Br Br Br Br Se, ×2, 28.59, +16.8
Se Br Br Br Br Br Br Br Br Br Br Se Br Br Br Br Br Se Se Se Br Br Br Se, ×2, 28.64, +11.5
Br Br Br Br Br Br Se Br Br Br Br Se Br Br Br Br Se Br Se Se Br Br Br Se, ×2, 28.53, +1.6
Br Br Br Br Br Br Se Br Br Br Br Se Br Br Br Br Se Br Se Br Br Se Br Se, ×2, 28.73, +16.2
Br Br Br Br Se Br Se Br Br Br Br Se Br Br Br Se Se Br Se Br Br Br Br Br, ×2, 28.75, +11.7
Br Br Br Br Br Se Br Br Br Br Br Se Br Br Br Br Se Br Se Se Br Br Br Se, ×2, 28.68, +17.0
Se Br Br Br Br Br Br Br Br Br Br Se Se Br Br Br Br Br Se Se Br Br Br Se, ×2, 28.64, +10.8
Se Br Br Br Br Br Se Br Br Br Br Br Br Br Br Br Br Se Se Se Br Br Br Se, ×2, 28.65, +9.8
Se Br Br Br Se Br Br Br Br Br Br Se Br Br Br Br Se Br Se Br Br Br Br Se, ×2, 28.68, +10.3
Se Br Br Br Br Br Se Br Br Br Br Se Se Br Br Se Br Br Br Br Br Br Br Se, ×2, 28.63, +11.3
Br Br Br Br Se Br Se Br Br Br Br Se Br Br Br Br Se Se Br Br Br Br Br Se, ×2, 28.80, +10.6
Br Br Br Br Br Se Se Br Br Br Br Se Br Br Br Se Br Br Se Br Br Br Br Se, ×2, 28.58, +2.1
Br Br Br Br Se Br Br Br Br Br Br Se Se Br Br Br Se Br Se Br Br Br Br Se, ×2, 29.06, +10.7
Br Br Br Br Se Br Se Br Br Se Br Se Br Br Br Br Br Br Se Br Br Br Br Se, ×2, 28.73, +16.1
Se Br Br Br Se Se Br Br Br Br Br Se Br Br Br Br Br Br Se Br Br Br Br Se, ×2, 28.55, +15.2
Br Br Se Br Br Br Se Br Br Br Br Se Br Br Br Br Se Br Se Br Br Br Br Se, ×2, 28.76, +16.3
Br Br Br Br Br Br Se Br Br Br Br Se Br Br Br Se Se Br Se Br Br Br Br Se, ×1, 28.49, +5.7
Br Br Br Br Se Se Se Br Br Br Br Se Br Br Br Se Br Br Se Br Br Br Br Br, ×2, 28.66, +8.7
Se Br Br Br Br Br Se Br Br Br Br Br Br Br Br Br Se Br Se Se Br Br Br Se, ×2, 28.70, +11.4
Br Br Br Br Br Se Se Br Br Br Br Br Se Br Br Br Br Br Se Se Br Br Br Se, ×2, 28.62, +12.9
Br Br Br Br Se Br Br Br Br Br Br Se Br Br Br Br Se Se Se Se Br Br Br Br, ×2, 28.71, +17.3
Br Br Br Br Se Br Se Br Br Br Br Se Br Br Br Br Se Br Se Br Br Br Br Se, ×2, 29.04, +1.0
Br Br Br Br Br Br Se Br Br Br Br Se Se Br Br Br Br Br Se Se Br Br Br Se, ×2, 28.55, +2.2
Br Br Br Br Se Se Se Br Br Br Br Br Br Br Br Br Se Br Se Br Br Br Br Se, ×2, 28.62, +9.6
Br Br Br Br Se Br Se Br Br Br Br Se Br Br Br Se Br Se Se Br Br Br Br Br, ×2, 28.61, +14.8
Br Br Br Br Se Br Br Br Br Br Br Se Br Br Br Se Br Br Se Se Br Br Br Se, ×2, 28.70, +10.6
Br Br Br Br Br Br Br Br Br Br Br Se Br Br Br Br Se Se Se Se Br Br Br Se, ×2, 28.72, +11.9
Br Br Br Br Se Br Br Br Br Br Br Se Se Br Br Br Br Se Se Br Br Br Br Se, ×2, 28.64, +9.0
Se Br Br Br Br Br Br Br Br Br Br Se Br Br Br Se Se Br Se Br Br Br Br Se, ×2, 28.62, +9.2
Br Br Br Br Se Se Se Br Br Br Br Se Br Br Br Br Se Br Br Br Br Br Br Se, ×2, 28.80, +10.0
Se Br Br Br Se Br Se Br Br Br Br Se Se Br Br Br Br Br Br Br Br Br Br Se, ×2, 28.72, +15.1
Br Br Br Br Se Se Se Br Br Br Br Se Br Br Br Br Br Br Se Br Br Br Br Se, ×2, 28.50, +4.3
Br Br Br Br Br Br Se Br Br Br Br Se Se Br Br Se Br Br Se Br Br Br Br Se, ×2, 28.49, +4.5
Se Br Br Br Br Se Se Br Br Br Br Se Br Br Br Se Br Br Br Br Br Br Br Se, ×2, 28.69, +11.4
Br Br Br Br Br Se Se Br Br Br Br Se Br Br Br Se Br Br Se Se Br Br Br Br, ×2, 29.06, +10.8
Br Br Br Br Se Br Se Br Br Br Br Se Br Br Br Br Br Se Se Se Br Br Br Br, ×2, 28.66, +10.7
Br Br Br Br Br Se Se Br Br Br Br Br Se Br Br Se Br Br Se Br Br Br Br Se, ×2, 28.64, +9.7
Br Br Br Br Se Br Se Br Br Br Br Br Se Br Br Br Br Se Se Br Br Br Br Se, ×2, 28.66, +11.1
Br Br Br Br Br Br Se Br Br Se Br Se Br Br Br Br Br Br Se Se Br Br Br Se, ×2, 28.77, +16.2
Br Br Br Br Se Br Se Br Br Br Br Se Br Br Br Se Br Br Br Se Br Br Br Se, ×2, 28.76, +11.5
Br Br Br Br Br Se Br Br Br Br Br Se Se Br Br Br Br Br Se Se Br Br Br Se, ×2, 28.64, +16.4
Br Br Br Br Br Br Se Br Br Br Br Se Br Br Br Br Se Se Br Se Br Br Br Se, ×2, 28.76, +13.5
Br Br Br Br Br Se Se Br Br Br Br Br Br Br Br Br Br Se Se Se Br Br Br Se, ×2, 28.64, +14.2
Br Br Br Br Se Se Br Br Br Br Br Se Br Br Br Br Se Br Se Br Br Br Br Se, ×2, 28.71, +9.0
Br Br Br Br Br Se Se Br Br Br Br Se Se Br Br Se Br Br Br Br Br Br Br Se, ×2, 28.66, +12.7

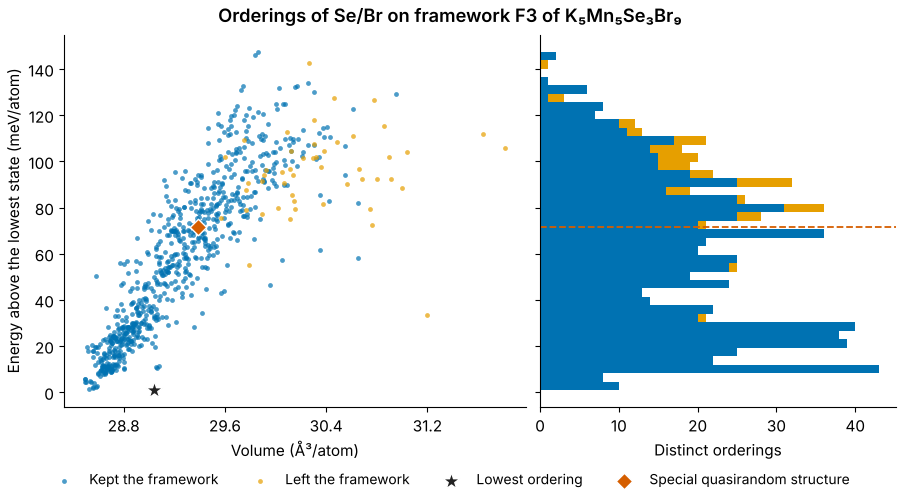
A sample of 780 orderings of Se/Br in the 44-atom cell of framework F3, weighted towards low energies, lies from +1.0 to +147.6 meV/atom once relaxed. The special quasirandom structure lies at +71.7. In 49 the atoms left the framework.
